# The vibrations of Sr2HSN

The nominal charges in Sr2HSN are Sr +2, H +1, S -2 and N -3. These are the harmonic vibrations of its low states, in a learned interatomic potential.

## S1, at 0.0 meV/atom

Harmonic phonons, in a supercell of 80 atoms: the mean frequency is 13.50 THz and the highest 98.27 THz.
At Γ, in THz: 0.00 0.00 0.00 1.62 1.65 1.94 2.20 2.54 2.60 2.69 2.72 3.07 3.15 3.24 3.39 3.42 3.42 3.98 4.19 4.25 4.45 4.87 5.06 5.15 5.69 5.71 5.89 5.90 5.91 6.21 6.28 6.51 6.51 7.00 7.38 7.43 7.44 7.52 7.52 7.91 8.70 8.92 9.54 9.59 9.86 10.71 10.72 11.40 16.81 16.82 17.42 17.43 18.97 19.09 19.34 19.38 98.21 98.21 98.23 98.24
At the few wave vectors tested for instability, no mode lies below 0.3i THz.
The zero-point energy is 83.7 meV/atom. The vibrational free energy is 43.3 meV/atom at 300 K and -206.0 at 900 K, with entropies of 3.14 and 6.04 k per atom.

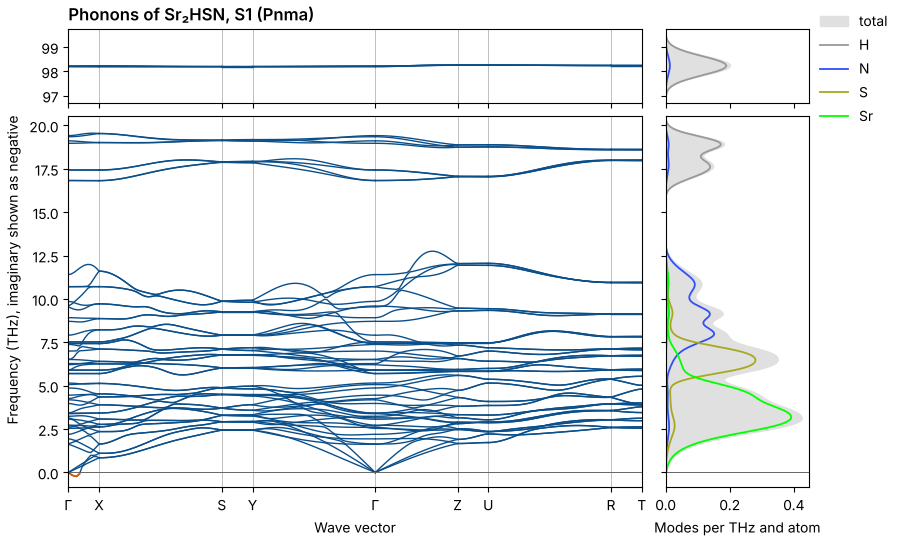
The phonon dispersion of S1, the lowest state, and its density of states by element, from finite displacements in a supercell of 640 atoms in the learned potential, with no splitting of longitudinal and transverse optical modes at Γ (the frequency axis is broken). A branch dips to 0.23i THz, but only where it is interpolated: at the wave vectors that the supercell holds, none is imaginary. The top tenth of the frequency range, which ends near 98.3 THz, is 93% H by kinetic energy, and the lowest 15% of the modes are 87% Sr.

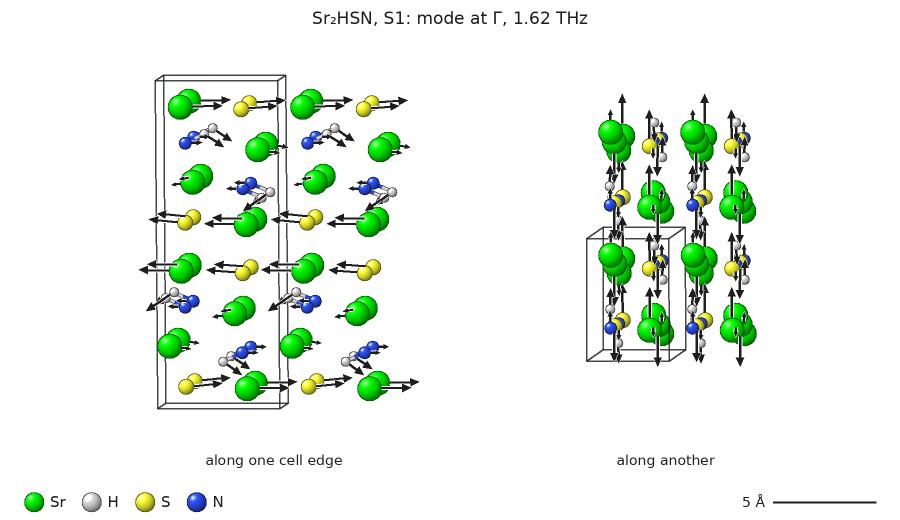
The lowest optical mode at Γ, in S1: 1.62 THz (54 cm⁻¹). By kinetic energy it is 76% Sr and 23% S. The arrows give the atoms' displacements, much enlarged and seen along two edges of the cell. Those under 15% of the largest are left out.

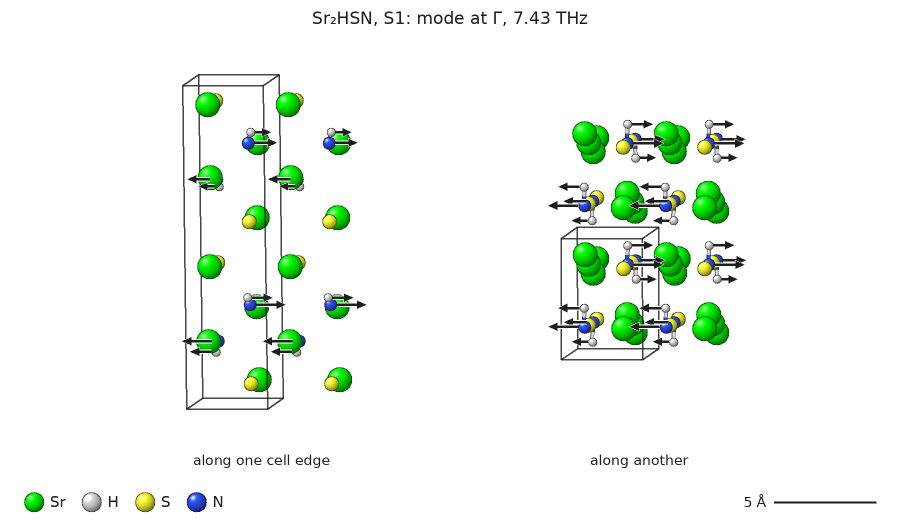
The mode at Γ in which N carries most of the motion, in S1: 7.43 THz (248 cm⁻¹). By kinetic energy it is 93% N. The arrows give the atoms' displacements, much enlarged and seen along two edges of the cell. Those under 15% of the largest are left out.

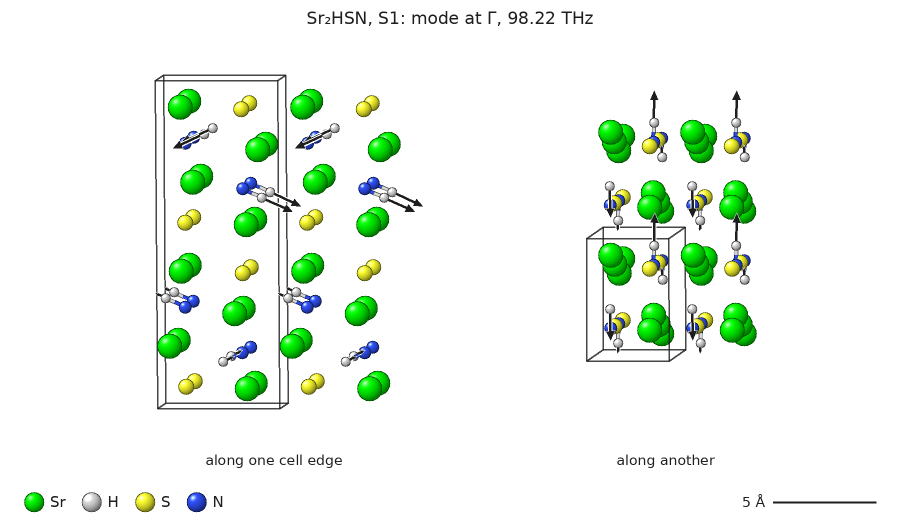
The highest mode at Γ, in S1: 98.22 THz (3276 cm⁻¹). By kinetic energy it is 93% H. The arrows give the atoms' displacements, much enlarged and seen along two edges of the cell. Those under 15% of the largest are left out.

## S2, at 0.0 meV/atom

Harmonic phonons, in a supercell of 120 atoms: the mean frequency is 13.51 THz and the highest 98.28 THz.
At the few wave vectors tested for instability, no mode lies below 0.3i THz.
The zero-point energy is 83.8 meV/atom. The vibrational free energy is 43.4 meV/atom at 300 K and -205.7 at 900 K, with entropies of 3.14 and 6.03 k per atom.

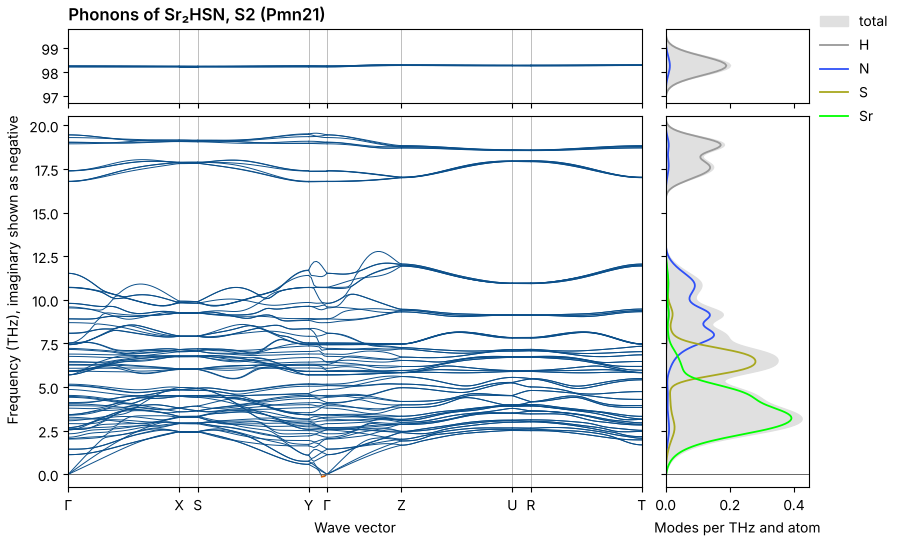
The phonon dispersion of S2, at 0.0 meV/atom, and its density of states by element, from finite displacements in a supercell of 960 atoms in the learned potential, with no splitting of longitudinal and transverse optical modes at Γ (the frequency axis is broken). A branch dips to 0.14i THz, but only where it is interpolated: at the wave vectors that the supercell holds, none is imaginary. The top tenth of the frequency range, which ends near 98.3 THz, is 93% H by kinetic energy, and the lowest 15% of the modes are 87% Sr.

## S3, at 0.0 meV/atom

Harmonic phonons, in a supercell of 160 atoms: the mean frequency is 13.51 THz and the highest 98.28 THz.
This small supercell only interpolates most wave vectors, so imaginary modes in it are weak evidence of instability. They came out at q = (0, 0, 0.5), 0.72i THz (its cell is too large to follow).
On the mesh, 0.1% of the modes came out below 0.3i THz. Imaginary modes count as real in what follows.
The zero-point energy is 83.8 meV/atom. The vibrational free energy is 43.4 meV/atom at 300 K and -205.5 at 900 K, with entropies of 3.14 and 6.03 k per atom.

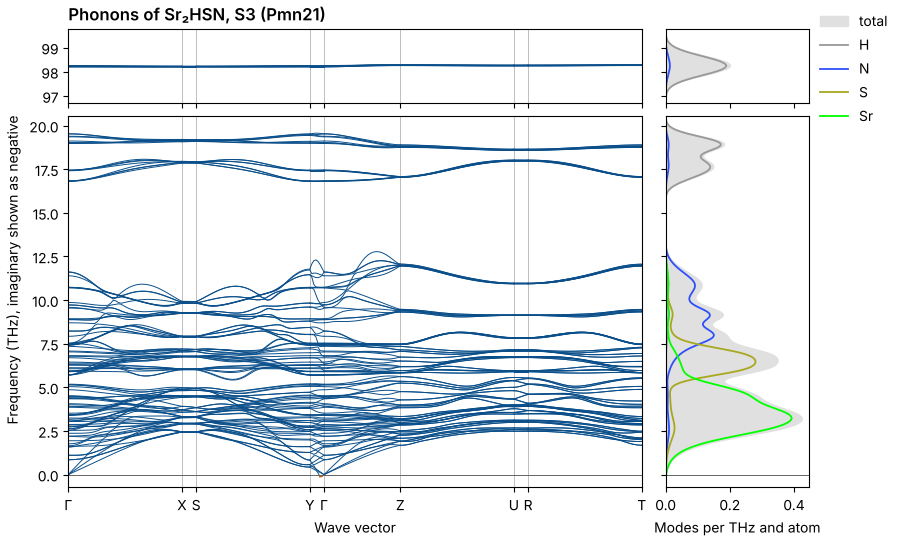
The phonon dispersion of S3, at 0.0 meV/atom, and its density of states by element, from finite displacements in a supercell of 1280 atoms in the learned potential, with no splitting of longitudinal and transverse optical modes at Γ (the frequency axis is broken). A branch dips to 0.12i THz, but only where it is interpolated: at the wave vectors that the supercell holds, none is imaginary. The search's smaller supercell had given 0.72i THz at q = (0, 0, 0.5), which this one doesn't bear out. The top tenth of the frequency range, which ends near 98.3 THz, is 93% H by kinetic energy, and the lowest 15% of the modes are 87% Sr.
